# Electron–phonon coupling and superconductivity: La2GaCu10Si5Sb6, polymorph F1

La2GaCu10Si5Sb6 is treated as an alloy, with no charges.

## Electron–phonon coupling and superconductivity of La2GaCu10Si5Sb6 in polymorph F1

Structure: F1-1 (Cm), 24 atoms; these results are for that ordering alone

Phonons scatter a metal's electrons between states at the Fermi level, and the strength λ of that scattering sets their extra mass and whether they pair. It is λ = N Σ ⟨|∂H/∂q|²⟩/ω², summed over the modes of a supercell, where N is its density of states for one spin, q is a mode's mass-weighted amplitude, and the mean is over pairs of states at the Fermi level.

The modes are sorted by frequency into groups. A group's modes are displaced together, each by A/ω with a random sign, so that the mean square change ΔH of the Hamiltonian is A² times the group's sum, apart from cross terms that average out over patterns of signs. A is set so that no atom moves by more than 0.04 Å. VASP calculates each arrangement forward and reversed. Its Hamiltonian is rebuilt among the states at rest within 2 eV of the Fermi level, from its levels and the overlaps of the smooth orbitals, and ΔH is half the difference of the two.

Gaussians stand for the Fermi surface, and their width is their standard deviation. S is the weighted sum of |ΔH|² over pairs of different states, and P their weight. Pairs that lie too close in wave vector for the supercell to tell apart have the rest of the weight, n² − P, where n is the mesh's own density of states. They take D, the variance of the states' own shifts. So the mean square is [S + (n² − P) D]/n², or S/P where P exceeds n².

The modes are those of the learned potential PET-MAD. The same runs correct their stiffness: r is DFT's restoring work on a group, −Σ F·u over the atoms' forces and displacements, over the potential's, which is A² for each mode. A group's coupling is then λ = N × mean square/(A² r), and its frequency is the potential's times √r.

### The density of states

The electron density of the primitive cell of 24 atoms was converged on a mesh of 7×5×2, in r²SCAN+rVV10:

```
ENCUT = 500
EDIFF = 2.4e-06
NBANDS = 150
ISMEAR = 0
SIGMA = 0.15
METAGGA = R2SCAN
LUSE_VDW = True
BPARAM = 11.95
CPARAM = 0.0093
ISYM = -1
```

```
       N       E                     dE             d eps       ncg     rms          rms(c)
DAV:   1    -0.375799541202E+03   -0.37580E+03   -0.67410E+00 18100   0.473E+01    0.931E+00
DAV:   2    -0.376264103781E+03   -0.46456E+00   -0.14061E+01 18180   0.574E+01    0.108E+01
DAV:   3    -0.375161198196E+03    0.11029E+01   -0.73253E+00 18420   0.363E+01    0.473E+00
DAV:   4    -0.375088479973E+03    0.72718E-01   -0.11210E+00 18750   0.147E+01    0.325E+00
DAV:   5    -0.375131716990E+03   -0.43237E-01   -0.47298E-01 20450   0.466E+00    0.319E+00
DAV:   6    -0.375140387968E+03   -0.86710E-02   -0.79904E-02 21000   0.234E+00    0.355E+00
DAV:   7    -0.375155214200E+03   -0.14826E-01   -0.45056E-02 19440   0.319E+00    0.402E+00
DAV:   8    -0.375166809077E+03   -0.11595E-01   -0.10295E-01 18380   0.401E+00    0.651E+00
DAV:   9    -0.375205957672E+03   -0.39149E-01   -0.11288E-01 18640   0.273E+00    0.900E+00
DAV:  10    -0.375249308924E+03   -0.43351E-01   -0.67313E-02 18310   0.275E+00    0.112E+01
DAV:  11    -0.375321827019E+03   -0.72518E-01   -0.77650E-02 18430   0.284E+00    0.141E+01
DAV:  12    -0.375308189771E+03    0.13637E-01   -0.69793E-02 19820   0.310E+00    0.129E+01
DAV:  13    -0.375268541792E+03    0.39648E-01   -0.44972E-02 19340   0.277E+00    0.115E+01
DAV:  14    -0.375237597682E+03    0.30944E-01   -0.27991E-02 18800   0.174E+00    0.100E+01
DAV:  15    -0.375243467982E+03   -0.58703E-02   -0.86638E-03 20970   0.614E-01    0.102E+01
DAV:  16    -0.375245955823E+03   -0.24878E-02   -0.15548E-03 20800   0.381E-01    0.103E+01
DAV:  17    -0.375230859852E+03    0.15096E-01   -0.29793E-03 18140   0.726E-01    0.965E+00
DAV:  18    -0.375178800774E+03    0.52059E-01   -0.48481E-02 18260   0.262E+00    0.689E+00
DAV:  19    -0.375144788817E+03    0.34012E-01   -0.10195E-01 18310   0.339E+00    0.321E+00
DAV:  20    -0.375150635968E+03   -0.58472E-02   -0.50359E-02 20310   0.143E+00    0.312E+00
DAV:  21    -0.375153156419E+03   -0.25205E-02   -0.54234E-03 20960   0.996E-01    0.345E+00
DAV:  22    -0.375151751583E+03    0.14048E-02   -0.26578E-03 18540   0.504E-01    0.314E+00
DAV:  23    -0.375152303642E+03   -0.55206E-03   -0.88751E-04 18980   0.180E-01    0.320E+00
DAV:  24    -0.375151492640E+03    0.81100E-03   -0.55332E-04 14700   0.229E-01    0.301E+00
DAV:  25    -0.375150462538E+03    0.10301E-02   -0.61698E-04 17340   0.237E-01    0.276E+00
DAV:  26    -0.375148615687E+03    0.18469E-02   -0.25025E-03 18330   0.684E-01    0.228E+00
DAV:  27    -0.375149063598E+03   -0.44791E-03   -0.30188E-03 20990   0.404E-01    0.231E+00
DAV:  28    -0.375147712458E+03    0.13511E-02   -0.95421E-04 20510   0.524E-01    0.172E+00
DAV:  29    -0.375147600838E+03    0.11162E-03   -0.36656E-04 19300   0.284E-01    0.171E+00
DAV:  30    -0.375147483378E+03    0.11746E-03   -0.32515E-04 20430   0.286E-01    0.166E+00
DAV:  31    -0.375146770140E+03    0.71324E-03   -0.13849E-03 18280   0.388E-01    0.112E+00
DAV:  32    -0.375146011683E+03    0.75846E-03   -0.20168E-03 20740   0.690E-01    0.569E-01
DAV:  33    -0.375146052604E+03   -0.40921E-04   -0.97888E-04 20780   0.311E-01    0.527E-01
DAV:  34    -0.375146011469E+03    0.41135E-04   -0.25632E-04 17520   0.168E-01    0.435E-01
DAV:  35    -0.375146008274E+03    0.31950E-05   -0.14212E-04 16340   0.755E-02    0.419E-01
DAV:  36    -0.375146009080E+03   -0.80552E-06   -0.36743E-05 14440   0.627E-02    0.418E-01
DAV:  37    -0.375146008184E+03    0.89516E-06   -0.13525E-05  8580   0.645E-02
   1 F= -.37514601E+03 E0= -.37510735E+03  d E =-.773161E-01
 E-fermi :   7.2363
```

With that density and the kinetic-energy density held, the levels were found again on a mesh of 13×9×3, where the electrons fill them to 7.2506 eV. That mesh gives:

| Gaussians' width (eV) | States per eV, spin and cell at the Fermi level |
| --- | --- |
| 0.05 | 3.4788 |
| 0.1 | 3.4980 |
| 0.15 | 3.5347 |
| 0.2 | 3.5728 |
| 0.3 | 3.6637 |

With Gaussians of 0.1 eV, from −1 to +1 eV about the Fermi level in steps of 0.05 eV, it is:

```
4.758 4.671 4.484 4.230 4.011 3.916 3.943 4.016 4.048 4.008 3.926 3.831 3.720 3.569 3.383 3.197 3.061 3.019 3.092 3.264 3.498 3.751 3.973 4.114 4.154 4.115 4.034 3.937 3.863 3.880 4.039 4.303 4.544 4.638 4.574 4.444 4.348 4.307 4.279 4.224 4.147
```

λ and the Sommerfeld coefficient take the density of states at 0.15 eV, 0.295 per eV and atom. The carriers' calculation, which interpolates the bands, has 0.329 at 300 K, a difference that isn't counted in the bars.

### The main supercell, of 48 atoms

Its vectors are 6.14, 8.26 and 18.35 Å long. The potential's phonons, in THz, are:

```
1.07 1.12 1.18 1.21 1.51 1.61 1.71 1.71 1.74 1.85 1.92 1.92 1.95 2.02 2.07 2.09
2.15 2.15 2.16 2.19 2.23 2.24 2.26 2.32 2.37 2.41 2.49 2.54 2.54 2.59 2.61 2.62
2.66 2.72 2.73 2.83 2.88 2.94 3.02 3.04 3.06 3.07 3.09 3.12 3.18 3.21 3.24 3.24
3.26 3.37 3.37 3.45 3.49 3.52 3.55 3.57 3.58 3.59 3.60 3.64 3.72 3.79 3.84 3.89
3.93 3.98 3.99 3.99 4.09 4.11 4.13 4.17 4.26 4.32 4.32 4.36 4.38 4.41 4.44 4.52
4.52 4.58 4.65 4.67 4.75 4.77 4.81 4.87 4.88 4.91 4.93 4.98 5.04 5.05 5.14 5.20
5.26 5.30 5.33 5.38 5.49 5.51 5.52 5.54 5.65 5.69 5.83 5.92 5.94 5.99 6.04 6.18
6.31 6.78 6.78 6.78 6.88 6.97 7.13 7.36 7.90 7.98 8.23 8.68 8.68 8.85 9.26 9.37
9.41 9.51 9.74 9.76 9.90 10.26 10.30 10.34 10.38 11.09 11.12 11.31 11.40
```

| Group | Modes | From (THz) | To (THz) | Geometric mean (THz) | Share on Si | Share on Cu | Share on Ga | Share on Sb | Share on La |
| --- | --- | --- | --- | --- | --- | --- | --- | --- | --- |
| 1 | 13 | 1.07 | 1.95 | 1.54 | 0.04 | 0.32 | 0.05 | 0.49 | 0.10 |
| 2 | 30 | 2.02 | 3.09 | 2.51 | 0.03 | 0.32 | 0.03 | 0.43 | 0.19 |
| 3 | 39 | 3.12 | 4.58 | 3.81 | 0.06 | 0.59 | 0.04 | 0.21 | 0.11 |
| 4 | 37 | 4.65 | 7.13 | 5.55 | 0.19 | 0.53 | 0.08 | 0.20 | 0.01 |
| 5 | 22 | 7.36 | 11.40 | 9.52 | 0.87 | 0.12 | 0.00 | 0.00 | 0.00 |

At rest, on a 5×3×2 mesh of 15 distinct wave vectors, VASP gave the lines below. Each batch of displaced runs had its own run at rest, so n and P can differ in their last digits from those shown.

```
       N       E                     dE             d eps       ncg     rms          rms(c)
DAV:   1     0.121865190044E+05    0.12187E+05   -0.87983E+04 14760   0.144E+04
DAV:   2     0.462031767020E+04   -0.75662E+04   -0.64400E+04 10380   0.292E+03
DAV:   3     0.704108257145E+03   -0.39162E+04   -0.37180E+04 14625   0.700E+02
DAV:   4    -0.373756446008E+03   -0.10779E+04   -0.10117E+04 17955   0.637E+02
DAV:   5    -0.660622377752E+03   -0.28687E+03   -0.25234E+03 17625   0.438E+02
DAV:   6    -0.776157277595E+03   -0.11553E+03   -0.10228E+03 18000   0.264E+02    0.180E+02
DAV:   7    -0.662188684170E+03    0.11397E+03   -0.70706E+02 17970   0.233E+02    0.116E+02
DAV:   8    -0.717740110811E+03   -0.55551E+02   -0.58428E+02 17985   0.157E+02    0.584E+01
DAV:   9    -0.739099337027E+03   -0.21359E+02   -0.23876E+02 18000   0.119E+02    0.559E+01
DAV:  10    -0.748492991503E+03   -0.93937E+01   -0.93745E+01 18000   0.602E+01    0.278E+01
DAV:  11    -0.751137620391E+03   -0.26446E+01   -0.35539E+01 18000   0.379E+01    0.213E+01
DAV:  12    -0.749729243555E+03    0.14084E+01   -0.13569E+01 17445   0.268E+01    0.990E+00
DAV:  13    -0.750135856008E+03   -0.40661E+00   -0.66485E+00 18000   0.126E+01    0.117E+01
DAV:  14    -0.750137669437E+03   -0.18134E-02   -0.26804E+00 17985   0.103E+01    0.791E+00
DAV:  15    -0.750207354643E+03   -0.69685E-01   -0.13973E+00 17805   0.909E+00    0.597E+00
DAV:  16    -0.750406277218E+03   -0.19892E+00   -0.13419E+00 17940   0.512E+00    0.477E+00
DAV:  17    -0.750378491071E+03    0.27786E-01   -0.51206E-01 17580   0.452E+00    0.443E+00
DAV:  18    -0.750333218002E+03    0.45273E-01   -0.17650E-01 17940   0.289E+00    0.353E+00
DAV:  19    -0.750334865502E+03   -0.16475E-02   -0.12695E-01 17535   0.252E+00    0.209E+00
DAV:  20    -0.750288227778E+03    0.46638E-01   -0.19343E-01 17910   0.314E+00    0.184E+00
DAV:  21    -0.750291153445E+03   -0.29257E-02   -0.13325E-01 17625   0.316E+00    0.186E+00
DAV:  22    -0.750295246305E+03   -0.40929E-02   -0.97887E-02 17940   0.193E+00    0.133E+00
DAV:  23    -0.750293962496E+03    0.12838E-02   -0.25859E-02 17985   0.904E-01    0.131E+00
DAV:  24    -0.750288442607E+03    0.55199E-02   -0.16182E-02 15705   0.109E+00    0.979E-01
DAV:  25    -0.750289084886E+03   -0.64228E-03   -0.23647E-02 17985   0.104E+00    0.676E-01
DAV:  26    -0.750288843774E+03    0.24111E-03   -0.24912E-02 17295   0.155E+00    0.841E-01
DAV:  27    -0.750288580289E+03    0.26349E-03   -0.54264E-03 17790   0.632E-01    0.592E-01
DAV:  28    -0.750288423098E+03    0.15719E-03   -0.13255E-03 17520   0.332E-01    0.540E-01
DAV:  29    -0.750288576647E+03   -0.15355E-03   -0.87983E-04 13125   0.365E-01    0.611E-01
DAV:  30    -0.750288880828E+03   -0.30418E-03   -0.10126E-03 15855   0.313E-01    0.640E-01
DAV:  31    -0.750288354536E+03    0.52629E-03   -0.18139E-03 15945   0.371E-01    0.363E-01
DAV:  32    -0.750288421635E+03   -0.67099E-04   -0.10392E-03 14580   0.207E-01    0.274E-01
DAV:  33    -0.750288421888E+03   -0.25304E-06   -0.27453E-04 13095   0.133E-01    0.301E-01
DAV:  34    -0.750288428123E+03   -0.62345E-05   -0.29298E-05  7365   0.816E-02
   1 F= -.75028843E+03 E0= -.75021264E+03  d E =-.151582E+00
 E-fermi :   7.2414
```

The root mean square force is 0.018 eV/Å. The levels within 0.45 eV of the Fermi level, measured from it, are:

```
(0, 0, 0.25): −0.405 −0.366 0.021 0.072 0.181 0.187 0.217
(0, 0.333, −0.25): −0.337 −0.329 0.159 0.248 0.296
(0, 0.333, 0.25): −0.380 0.200 0.230 0.407
(0.2, −0.333, −0.25): −0.246 −0.174 −0.017 0.254 0.438
(0.2, −0.333, 0.25): −0.399 −0.337 −0.250 0.019 0.220
(0.2, 0, −0.25): −0.408 −0.245 −0.228 −0.070 0.098 0.170 0.330 0.337 0.434 0.449
(0.2, 0, 0.25): −0.390 −0.313 −0.081 −0.078 0.113 0.145 0.265 0.345 0.346 0.386
(0.2, 0.333, −0.25): −0.365 −0.113 0.140 0.235
(0.2, 0.333, 0.25): −0.273 −0.096 0.088 0.146
(0.4, −0.333, −0.25): −0.332 −0.230 −0.038 0.026 0.251 0.377
(0.4, −0.333, 0.25): −0.449 −0.207 −0.109 −0.010 0.046 0.160 0.413
(0.4, 0, −0.25): −0.375 −0.174 −0.148 −0.069 0.085 0.259 0.287 0.359
(0.4, 0, 0.25): −0.362 −0.295 −0.168 −0.091 0.002 0.018 0.207 0.287 0.350
(0.4, 0.333, −0.25): −0.375 −0.237 −0.097 0.116 0.142 0.270 0.408
(0.4, 0.333, 0.25): −0.348 −0.344 −0.260 −0.083 0.122 0.155 0.246 0.280
```

With Gaussians of 0.15 eV this mesh has n = 6.9983 states per eV and spin, and its pairs of different states have the weight P = 42.6753 per eV².

As an example of the elements, these are the sizes in meV of pattern 1's ΔH among the levels nearest the Fermi level at (0.4, 0, 0.25), which lie at −0.168, −0.091, 0.002, 0.018, 0.207 and 0.287 eV:

```
Group 1
   1.16    1.07    1.82    2.46    1.11    0.62
   1.07    4.06    2.51    2.53    2.09    7.29
   1.82    2.51    8.67    0.95    3.89    1.27
   2.46    2.53    0.95    0.54    2.84    9.41
   1.11    2.09    3.89    2.84    0.71    1.21
   0.62    7.29    1.27    9.41    1.21    2.31
Group 2
   1.91    4.64    2.63    1.87    1.45    0.79
   4.64    0.40    3.22    4.68    2.23    0.85
   2.63    3.22    1.89    3.45    3.43    3.78
   1.87    4.68    3.45    0.18    4.84    2.81
   1.45    2.23    3.43    4.84    6.57    0.69
   0.79    0.85    3.78    2.81    0.69    9.56
Group 3
   9.73    1.18    6.36    2.07    5.88    2.46
   1.18    9.88    1.42    4.09    0.27    1.95
   6.36    1.42    3.94    3.51    6.09    2.47
   2.07    4.09    3.51    4.13    5.82    0.74
   5.88    0.27    6.09    5.82    6.20    1.10
   2.46    1.95    2.47    0.74    1.10   10.24
Group 4
  16.00    2.57    6.09    1.31    0.87    1.87
   2.57    1.36    3.22    1.19    1.32    0.82
   6.09    3.22    9.56    5.54    8.74    3.79
   1.31    1.19    5.54    4.17    3.23    4.48
   0.87    1.32    8.74    3.23   11.66    1.80
   1.87    0.82    3.79    4.48    1.80    9.85
Group 5
   3.84    3.68   11.33    2.96    4.20   16.03
   3.68    8.49    3.62    2.59    3.01    1.74
  11.33    3.62    1.26    5.63    0.19    3.60
   2.96    2.59    5.63    0.20    1.14    3.32
   4.20    3.01    0.19    1.14    0.66    0.29
  16.03    1.74    3.60    3.32    0.29    4.04
```

Pattern 1. VASP's last line for each group, forward and then reversed:

```
   1 F= -.75028392E+03 E0= -.75020810E+03  d E =-.151652E+00
   1 F= -.75028191E+03 E0= -.75020608E+03  d E =-.151660E+00
   1 F= -.75027889E+03 E0= -.75020347E+03  d E =-.150833E+00
   1 F= -.75027372E+03 E0= -.75019750E+03  d E =-.152438E+00
   1 F= -.75025773E+03 E0= -.75018266E+03  d E =-.150149E+00
   1 F= -.75025898E+03 E0= -.75018231E+03  d E =-.153349E+00
   1 F= -.75022972E+03 E0= -.75015345E+03  d E =-.152558E+00
   1 F= -.75023475E+03 E0= -.75015929E+03  d E =-.150910E+00
   1 F= -.75025118E+03 E0= -.75017570E+03  d E =-.150955E+00
   1 F= -.75024809E+03 E0= -.75017181E+03  d E =-.152556E+00
```

| Group | A² (meV) | DFT's work (meV) | S (meV²/eV²) | D (meV²) | Mean square (meV²) | Its λ |
| --- | --- | --- | --- | --- | --- | --- |
| 1 | 0.7564 | 13.68 | 523.725 | 12.790 | 12.339 | 0.0970 |
| 2 | 0.7367 | 23.82 | 539.447 | 11.028 | 12.433 | 0.1105 |
| 3 | 1.4289 | 60.65 | 606.956 | 19.305 | 14.875 | 0.0691 |
| 4 | 3.0268 | 111.83 | 670.773 | 30.452 | 17.611 | 0.0408 |
| 5 | 3.4086 | 77.69 | 720.425 | 9.389 | 15.917 | 0.0319 |

Pattern 2. VASP's last line for each group, forward and then reversed:

```
   1 F= -.75028012E+03 E0= -.75020406E+03  d E =-.152126E+00
   1 F= -.75028048E+03 E0= -.75020489E+03  d E =-.151186E+00
   1 F= -.75026235E+03 E0= -.75018657E+03  d E =-.151562E+00
   1 F= -.75026749E+03 E0= -.75019169E+03  d E =-.151600E+00
   1 F= -.75025634E+03 E0= -.75018156E+03  d E =-.149570E+00
   1 F= -.75025082E+03 E0= -.75017392E+03  d E =-.153803E+00
   1 F= -.75024583E+03 E0= -.75017036E+03  d E =-.150931E+00
   1 F= -.75024741E+03 E0= -.75017130E+03  d E =-.152231E+00
   1 F= -.75025070E+03 E0= -.75017422E+03  d E =-.152969E+00
   1 F= -.75025254E+03 E0= -.75017719E+03  d E =-.150699E+00
```

| Group | A² (meV) | DFT's work (meV) | S (meV²/eV²) | D (meV²) | Mean square (meV²) | Its λ |
| --- | --- | --- | --- | --- | --- | --- |
| 1 | 1.1570 | 16.31 | 550.523 | 16.811 | 13.403 | 0.0689 |
| 2 | 1.4193 | 45.05 | 1118.506 | 23.778 | 25.897 | 0.1195 |
| 3 | 1.7334 | 70.05 | 858.352 | 23.163 | 20.506 | 0.0785 |
| 4 | 2.2301 | 84.01 | 722.725 | 12.372 | 16.348 | 0.0514 |
| 5 | 3.2659 | 74.50 | 552.900 | 35.227 | 15.821 | 0.0331 |

Pattern 3. VASP's last line for each group, forward and then reversed:

```
   1 F= -.75027686E+03 E0= -.75020087E+03  d E =-.151978E+00
   1 F= -.75027786E+03 E0= -.75020214E+03  d E =-.151455E+00
   1 F= -.75027152E+03 E0= -.75019630E+03  d E =-.150443E+00
   1 F= -.75027031E+03 E0= -.75019381E+03  d E =-.153015E+00
   1 F= -.75026005E+03 E0= -.75018381E+03  d E =-.152483E+00
   1 F= -.75026297E+03 E0= -.75018746E+03  d E =-.151013E+00
   1 F= -.75024992E+03 E0= -.75017335E+03  d E =-.153127E+00
   1 F= -.75025030E+03 E0= -.75017525E+03  d E =-.150093E+00
   1 F= -.75025093E+03 E0= -.75017448E+03  d E =-.152902E+00
   1 F= -.75025534E+03 E0= -.75018004E+03  d E =-.150604E+00
```

| Group | A² (meV) | DFT's work (meV) | S (meV²/eV²) | D (meV²) | Mean square (meV²) | Its λ |
| --- | --- | --- | --- | --- | --- | --- |
| 1 | 1.4566 | 20.69 | 561.441 | 22.760 | 14.392 | 0.0587 |
| 2 | 1.0770 | 35.61 | 738.785 | 23.122 | 18.059 | 0.1098 |
| 3 | 1.2691 | 53.08 | 462.620 | 16.179 | 11.526 | 0.0603 |
| 4 | 2.1012 | 78.37 | 683.891 | 17.516 | 16.216 | 0.0541 |
| 5 | 3.1128 | 70.92 | 445.180 | 18.884 | 11.519 | 0.0252 |

Here N = 2 × 3.5347 = 7.0694 per eV, which is kept at every width. Averaged over the patterns:

| Group | r | Frequency times √r (THz) | λ at 0.05 eV | λ at 0.1 eV | λ at 0.15 eV | λ at 0.2 eV | λ at 0.3 eV |
| --- | --- | --- | --- | --- | --- | --- | --- |
| 1 | 1.189 | 1.68 | 0.0427 | 0.0651 | 0.0749 | 0.0807 | 0.0863 |
| 2 | 1.079 | 2.61 | 0.1014 | 0.1115 | 0.1133 | 0.1142 | 0.1161 |
| 3 | 1.066 | 3.94 | 0.0601 | 0.0679 | 0.0693 | 0.0702 | 0.0725 |
| 4 | 1.008 | 5.57 | 0.0456 | 0.0481 | 0.0488 | 0.0492 | 0.0497 |
| 5 | 1.036 | 9.69 | 0.0194 | 0.0287 | 0.0301 | 0.0303 | 0.0304 |
| Sum |  |  | 0.2692 | 0.3213 | 0.3362 | 0.3445 | 0.3549 |

### The coupling and the temperature

| Gaussians' width (eV) | States per eV and atom at the Fermi level | λ in 48 atoms, at a fixed density of states |
| --- | --- | --- |
| 0.05 | 0.2899 | 0.269 |
| 0.1 | 0.2915 | 0.321 |
| 0.15 | 0.2946 | 0.336 |
| 0.2 | 0.2977 | 0.345 |
| 0.3 | 0.3053 | 0.355 |

The main supercell's patterns give 0.349, 0.351 and 0.308 at 0.15 eV, and their mean is λ = 0.336. Each group's standard deviation over the patterns, as a share of its mean, is 0.26, 0.05, 0.13, 0.14 and 0.14. Times its part of λ and over √3, these give 0.0114, 0.0031, 0.0053, 0.0041 and 0.0024, which in quadrature are the sampling error. The other errors are the average's largest change over the widths at which its mesh keeps half its density of states, and the density of states' largest change with the width:

| Sampling | Difference from the smaller cell, its sampling included | Gaussians' width in the average | In the density of states | In quadrature |
| --- | --- | --- | --- | --- |
| 0.014 | not tested | 0.067 | 0.012 | 0.070 |

At 47.99 K for each THz the groups' frequencies are 81, 125, 189, 267 and 465 K. Weighted by their parts of λ, their logarithmic mean is ω_log = 155 K and their root mean square is ω₂ = 209 K.

Allen and Dynes's formula is Tc = f₁ f₂ (ω_log/1.2) exp[−1.04 (1 + λ)/(λ − μ* (1 + 0.62 λ))], with f₁ = [1 + (λ/(2.46 (1 + 3.8 μ*)))^(3/2)]^(1/3) and f₂ = 1 + (ω₂/ω_log − 1) λ²/(λ² + (1.82 (1 + 6.3 μ*) ω₂/ω_log)²). It is zero where the denominator isn't positive. For μ* = 0.1 the denominator is 0.215, f₁ = 1.010 and f₂ = 1.002. In K, at λ and at the two ends of its bar:

| Coulomb repulsion μ*, a setting | At λ = 0.34 | At λ = 0.27 | At λ = 0.41 |
| --- | --- | --- | --- |
| 0 | 2.1 | 0.94 | 3.6 |
| 0.1 | 0.21 | 0.02 | 0.72 |
| 0.13 | 0.06 | under 0.01 | 0.32 |
| 0.16 | under 0.01 | under 0.01 | 0.11 |

The electrons' heat capacity is γT, with γ = (π²k²/3) × 0.2946 per eV and atom × (1 + λ) = 0.928 mJ/K² for a mole of atoms.

The density's relative error, 0.036, moves both factors, and λ's other errors come to 0.068, so γ's bar is 0.694 × √(0.068² + [0.036 × (1 + 2λ)]²) = 0.064 mJ/K².

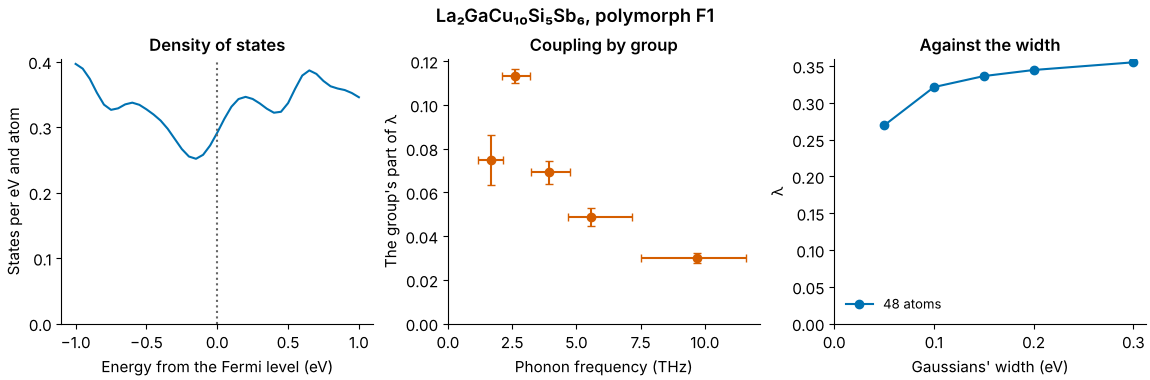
The density of states of both spins, with Gaussians of 0.1 eV (left). Each group of phonons' part of the coupling λ in the main supercell, with its range of frequencies and its sampling error (middle). The whole of λ against the width of the Gaussians that stand for the Fermi surface, at a fixed density of states (right).

### Limits

As the carriers' calculation says, the cell has an odd number of electrons, so without spin polarisation it must come out as a metal. A doubled cell or magnetic order may open a gap.

So λ, the mean phonon, the Sommerfeld coefficient and the temperatures are all formal, for an undistorted metal without moments.

The main supercell holds 2 of the phonons' wave vectors.

A supercell of 120 atoms wasn't run, so λ's change with the cell's size is untested.

The Coulomb repulsion μ* wasn't calculated, so the temperature is given for several settings, and always with the same mean phonon.

Every mode takes its group's mean correction to the stiffness, though the coupling itself softens the modes that couple most. Using the mean therefore tends to underestimate λ, which no bar covers.

The theory is isotropic and harmonic. Spin polarisation, spin fluctuations and spin–orbit coupling are left out, and no bar covers those or the functional's error.

Gallium has a softer PAW dataset here than in the structure's relaxation, so that the electrons settle faster. The structure wasn't relaxed again with it.

### Wall time and hardware

Phonons by finite displacements in PET-MAD, supercells of 120 and 48 atoms: 108 s of wall time on 16 virtual x86-64 CPUs (Intel(R) Xeon(R) Processor), loading included
VASP, r²SCAN+rVV10, 24 atoms on 176 wave vectors: 2142 s of wall time on 60 virtual x86-64 CPUs
VASP, r²SCAN+rVV10, displaced supercell of 48 atoms on 15 wave vectors: a median of 1632 s of wall time each over 30 runs, on 60 virtual x86-64 CPUs
